# Inelastic neutron scattering: AgB3PbF12, polymorph F3

The nominal charges in AgB3PbF12 are Ag +1, B +3, Pb +2 and F -1.

The phonons here are calculated in the learned interatomic potential that was used for the structure search.

A neutron that creates a phonon loses that phonon's energy, so the scattering at each momentum transfer Q maps the spectrum. For one mode of angular frequency ω and eigenvector e, the strength is |Σ b·exp(−Q·U·Q/2)·(Q·e)/√m|²·(n + 1)·ħ/(2ω). Σ runs over the primitive cell's N atoms, b is the natural element's coherent scattering length in pymatgen's table, U the atom's mean square displacement, m its mass and n the mode's occupation. The dynamical matrix is taken at Q with the atoms' positions in its phases, so e already holds the phase factor through which the atoms interfere. S(Q, E) is the sum of the strengths in an energy bin, averaged over the directions of Q, and divided by N and by the bin's width. Modes under 0.1 THz are left out.

Polymorph F3's values are those of ordering S6 (P-1, 34 atoms) alone. It stands for 100% of the weight at 300 K, which is its own and that of any other orderings that weren't calculated and are assigned to it. It is periodic, so disorder among the sites isn't included.

## Polymorph F3

The phonons are the learned potential's, from a supercell of 3128 atoms. In each of 40 shells of Q, 0.25 1/Å thick, 100 vectors were drawn at random. The table gives S(Q, E) in thousandths of fm² per meV and atom, averaged over ranges of Q in 1/Å. Empty rows are skipped. Below the optical modes the scattering comes from few of the vectors, and is the least sure. Warming fills the low modes, but its thermal factor also weakens every one-phonon line, so the warm spectrum can lie under the cold one at high energies.

| Energy (meV) | 20 K, Q 0 to 2 | 20 K, Q 2 to 4 | 20 K, Q 4 to 6 | 20 K, Q 6 to 8 | 20 K, Q 8 to 10 | 300 K, Q 2 to 10 |
| --- | --- | --- | --- | --- | --- | --- |
| 0.0 to 2.6 | 3.8 | 44.2 | 90.2 | 152.4 | 306.3 | 374.9 |
| 2.6 to 5.2 | 9.4 | 89.2 | 241.2 | 378.6 | 544.7 | 503.9 |
| 5.2 to 7.8 | 7.4 | 74.9 | 200.7 | 306.6 | 442.1 | 293.7 |
| 7.8 to 10.4 | 10.3 | 88.0 | 223.9 | 349.4 | 526.0 | 244.1 |
| 10.4 to 13.0 | 10.3 | 75.1 | 188.7 | 296.2 | 428.2 | 168.3 |
| 13.0 to 15.6 | 8.7 | 54.1 | 139.5 | 210.2 | 302.5 | 107.7 |
| 15.6 to 18.2 | 6.4 | 34.8 | 88.1 | 139.2 | 200.3 | 67.2 |
| 18.2 to 20.8 | 4.7 | 24.1 | 58.7 | 89.6 | 140.6 | 41.9 |
| 20.8 to 23.3 | 2.4 | 9.2 | 25.1 | 40.2 | 63.3 | 15.5 |
| 23.3 to 25.9 | 0.5 | 1.1 | 3.5 | 6.7 | 8.6 | 2.0 |
| 41.5 to 44.1 | 2.7 | 14.5 | 38.6 | 63.6 | 78.0 | 13.0 |
| 44.1 to 46.7 | 1.3 | 6.8 | 17.8 | 28.5 | 36.9 | 6.0 |
| 46.7 to 49.3 | 1.7 | 7.8 | 20.9 | 30.7 | 44.3 | 8.1 |
| 62.3 to 64.9 | 1.3 | 6.7 | 34.0 | 44.9 | 63.1 | 11.1 |
| 64.9 to 67.4 | 1.8 | 8.9 | 44.7 | 57.9 | 86.6 | 15.1 |
| 67.4 to 70.0 | 0.9 | 4.1 | 20.7 | 27.6 | 39.3 | 7.1 |
| 96.0 to 98.6 | 2.0 | 4.0 | 16.9 | 27.2 | 32.9 | 6.2 |
| 98.6 to 101.2 | 0.5 | 0.8 | 3.4 | 5.5 | 6.0 | 1.1 |
| 124.5 to 127.1 | 0.3 | 3.0 | 4.0 | 9.7 | 12.8 | 2.9 |
| 127.1 to 129.7 | 0.5 | 5.7 | 8.3 | 19.3 | 24.2 | 5.5 |
| 129.7 to 132.3 | 0.4 | 5.2 | 7.4 | 19.2 | 23.4 | 5.2 |
| 132.3 to 134.9 | 0.4 | 4.4 | 6.5 | 16.0 | 20.5 | 4.7 |
| 134.9 to 137.5 | 0.3 | 3.7 | 4.7 | 11.9 | 16.1 | 3.6 |
| 137.5 to 140.1 | 0.3 | 4.1 | 5.5 | 13.9 | 18.3 | 3.9 |
| 140.1 to 142.7 | 0.1 | 1.8 | 2.2 | 5.5 | 6.9 | 1.5 |
| 142.7 to 145.3 | 0.1 | 1.9 | 2.4 | 5.7 | 7.7 | 1.7 |
| 145.3 to 147.9 | 0.1 | 2.0 | 2.8 | 6.4 | 8.4 | 1.9 |
| 147.9 to 150.5 | 0.1 | 0.6 | 0.7 | 2.0 | 3.1 | 0.6 |
| 150.5 to 153.0 | 0.0 | 0.2 | 0.2 | 0.6 | 0.5 | 0.1 |

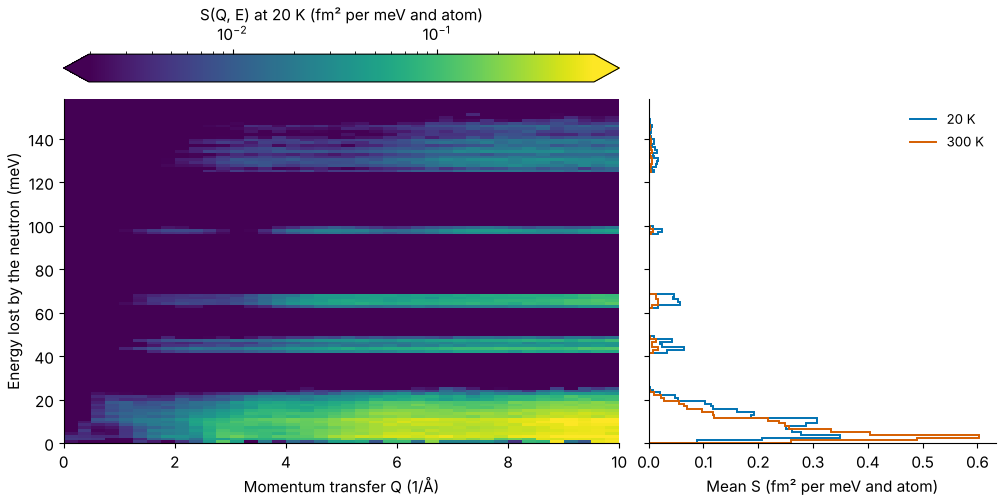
The coherent one-phonon scattering by a powder of F3 at 20 K (left, on a logarithmic scale), and its mean over Q from 2 to 10 1/Å at two temperatures (right). The speckle comes from sampling 100 vectors in each shell of Q.

These are the peaks of the mean spectrum at 20 K. A peak is a bin, 1.30 meV wide, that stands over three combined standard errors above the dip between it and any higher one. The search starts after the first bin that lies wholly above 0.1 THz, and at most the ten highest are listed.

| Energy (meV) | THz | S (fm² per meV and atom) | Standard error of S over ten batches of directions |
| --- | --- | --- | --- |
| 3.2 | 0.78 | 0.3485 | ±0.0078 |
| 11.0 | 2.67 | 0.3079 | ±0.0040 |
| 43.5 | 10.51 | 0.0646 | ±0.0006 |
| 47.3 | 11.45 | 0.0424 | ±0.0006 |
| 64.2 | 15.52 | 0.0575 | ±0.0008 |
| 97.9 | 23.68 | 0.0239 | ±0.0003 |
| 125.2 | 30.26 | 0.0094 | ±0.0002 |
| 130.4 | 31.52 | 0.0172 | ±0.0003 |
| 134.2 | 32.46 | 0.0161 | ±0.0004 |
| 138.1 | 33.40 | 0.0105 | ±0.0005 |

## Limits

As a test, six supercells were drawn from the harmonic phonons' own distribution of displacements, with zero-point motion. This is the rms force that the harmonic constants miss in them, as a share of the whole, at the first of 100, 300 and 600 K where it passes 40%. The test's supercell is smaller than the phonons', and has harmonic constants of its own. A large share need not shift an element's mean frequency much.

| T (K) | All atoms of F3 | B | F | Ag | Pb |
| --- | --- | --- | --- | --- | --- |
| 300 | 49% | 29% | 58% | 59% | 49% |

The bars cover the sampling alone. Incoherent scattering, absorption, scattering by several phonons and the modes' widths are left out, as is which Q and E an instrument can reach. For these phonons DFT's structure of F3 was relaxed afresh in the learned potential, which changed it by 7.8% in volume and up to 0.48 Å in an atom's place. The phonons are those of the result, which can differ from the search's structure too. With the force constants interpolated between the supercell's own wave vectors, F3 has imaginary modes down to 0.18i THz, which are left out of any sum that meets them. At q = (1/8, 0, 0) in the conventional cell's reciprocal axes, interpolation gives 0.18i THz, and a supercell that holds that wave vector gives 0.32 THz. So that mode is an artefact of the interpolation. In F3 49% of the rms force at 300 K isn't harmonic, so its values at that temperature and above are rough. No separate long-range electric term is added to the phonons, so the splitting of longitudinal from transverse optical modes is missing at Γ and rough near it. Neutrons are strongly absorbed by natural B, and that absorption is left out.
